# The search for the structures of TlAgAs3AuO9

The nominal charges in TlAgAs3AuO9 are Tl +1, Ag +1, As +5, Au +1 and O -2. A search relaxed 34148 starts, in cells of up to 60 atoms, and found 3498 distinct states, numbered from the lowest. These energies come from a learned interatomic potential, not from DFT, and are for static structures at zero pressure. They are in meV per atom above the lowest state. A structure is given by its space group, its conventional cell in Å and degrees, and one atom of each site, with its Wyckoff position and fractional coordinates. Wave vectors and meshes refer to the primitive cell that was calculated, which isn't always the one printed. An atom's neighbours are those within 1.2 times the distance of its nearest, with each distance scaled by the two atoms' covalent radii, and any within the sum of those radii.

## The course of the search

Of the states, 47 lie within 5 meV/atom of the lowest, 213 within 10, 1028 within 25, 1586 within 50 and 2003 within 100. After the first search, 3 more lineages each began from starts of their own, and then all were merged. Before the merger the first search ended at +3.6 meV/atom, and the others at +3.6, +4.5 and 0.0. No start reached the lowest state directly: it came from changing or reordering another, so a lower state may well exist. Within 50 meV/atom of it, starts reached 1584 states, 1162 of them only once and 114 twice. By the Chao1 estimate about 5866 more in that range were missed.

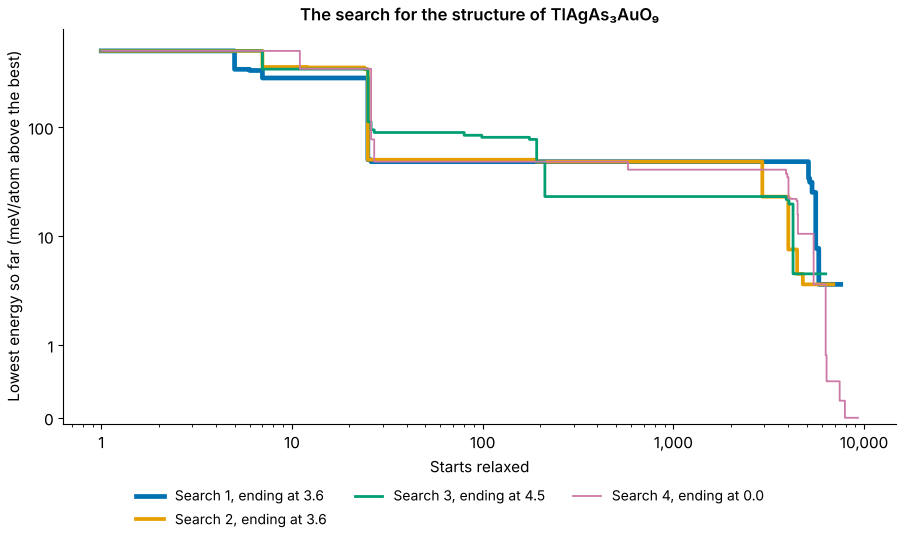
The lowest energy against the number of starts in 4 independent searches, which ended at 3.6, 3.6, 4.5 and 0.0 meV/atom above the lowest state. They were then merged, and 3,960 more starts, not shown, found nothing lower. The energy axis is linear up to 1 meV/atom and logarithmic above.

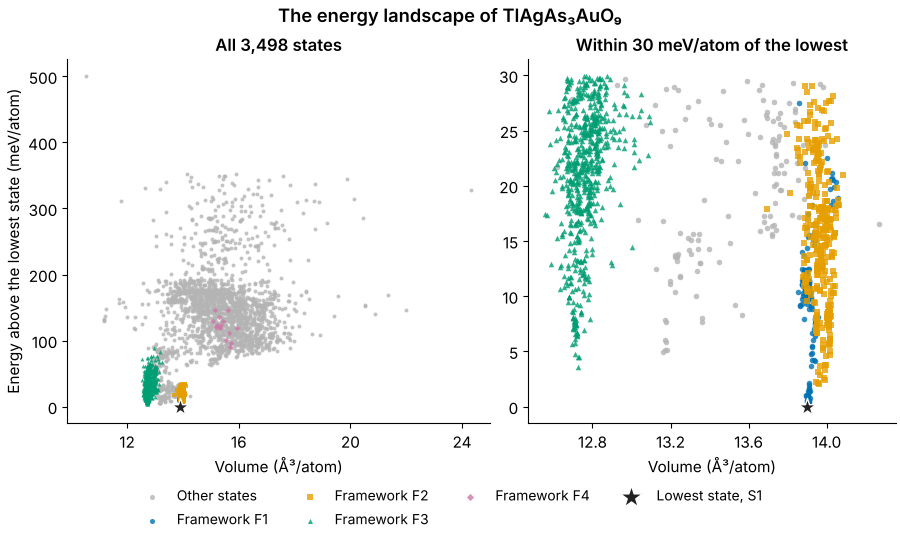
The energy and volume of the 3,498 states that the search relaxed fully, of which 1,277 lie within 30 meV/atom of the lowest. The lowest, S1, has space group P1 and 13.90 Å³/atom. Only the lower starts were followed to the end, so high states are under-counted. A framework's colour marks any state that loosely matches its geometry, in a cell of any size.

## The low-lying structures

S1, with 60 atoms in the cell that was calculated:
P1; a 8.386, b 8.397, c 14.498, α 90.1, β 106.8, γ 120.0
Tl 0.583 0.367 0.909
Tl 0.369 0.756 0.089
Tl 0.984 0.572 0.504
Tl 0.039 0.093 0.094
Ag 0.910 0.030 0.901
Ag 0.242 0.699 0.896
Ag 0.731 0.066 0.504
Ag 0.715 0.434 0.104
As 0.458 0.642 0.725
As 0.799 0.642 0.725
As 0.123 0.971 0.724
As 0.462 0.971 0.724
As 0.795 0.301 0.726
As 0.123 0.301 0.726
As 0.495 0.150 0.278
As 0.825 0.150 0.278
As 0.160 0.490 0.279
As 0.501 0.490 0.279
As 0.827 0.821 0.280
As 0.166 0.821 0.280
Au 0.556 0.342 0.502
Au 0.179 0.342 0.502
Au 0.533 0.673 0.502
Au 0.191 0.989 0.502
O 0.588 0.869 0.801
O 0.634 0.583 0.795
O 0.330 0.740 0.651
O 0.285 0.404 0.650
O 0.306 0.532 0.799
O 0.623 0.704 0.650
O 0.259 0.204 0.799
O 0.306 0.924 0.797
O 0.994 0.073 0.652
O 0.952 0.740 0.651
O 0.972 0.869 0.801
O 0.286 0.032 0.649
O 0.915 0.532 0.799
O 0.974 0.255 0.803
O 0.660 0.404 0.650
O 0.621 0.073 0.652
O 0.635 0.204 0.799
O 0.950 0.357 0.651
O 0.420 0.971 0.352
O 0.423 0.602 0.353
O 0.519 0.332 0.204
O 0.238 0.002 0.203
O 0.130 0.638 0.351
O 0.570 0.047 0.200
O 0.087 0.303 0.353
O 0.089 0.933 0.354
O 0.192 0.669 0.202
O 0.909 0.332 0.204
O 0.794 0.971 0.352
O 0.243 0.386 0.208
O 0.752 0.638 0.351
O 0.749 0.256 0.351
O 0.859 0.002 0.203
O 0.571 0.669 0.202
O 0.461 0.303 0.353
O 0.911 0.724 0.206
Tl has 3 or 6 O at 2.36–2.84 Å; Ag has 3 or 6 O at 2.30–2.73 Å; As has 6 O at 1.79–1.87 Å; Au has 2 O at 2.01–2.04 Å; Tl–Ag contacts of 2.63–2.66 Å.
Volume 13.90 Å³/atom. Energy 0.0 meV/atom.
By those neighbours, no two Tl share an anion; no two Ag share an anion; the As polyhedra share edges with one another and form sheets; no two Au share an anion. All the bonds between cations and anions together form sheets.

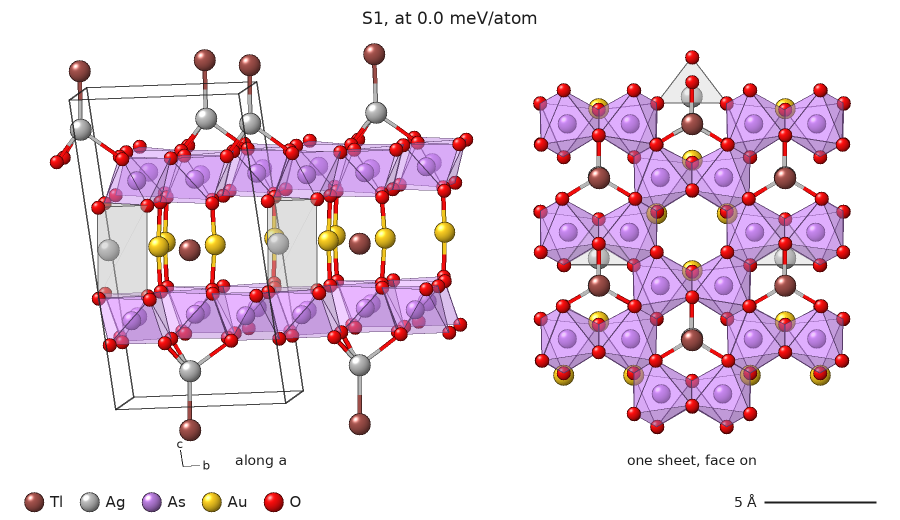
S1, at 0.0 meV/atom, seen along a (left) and as one sheet, face on (right), with its conventional cell outlined. Polyhedra are drawn round Ag and As where four to nine neighbours enclose it, and the bonds of Tl are left out.

S2, with 60 atoms in the cell that was calculated:
Cm; a 14.550, b 8.385, c 14.497, α 90.0, β 109.5, γ 90.0
Tl 2a 0.004 0.000 0.087
Tl 2a 0.171 0.500 0.088
Tl 2a 0.277 0.000 0.908
Tl 2a 0.479 0.000 0.501
Ag 2a 0.344 0.000 0.101
Ag 2a 0.440 0.500 0.894
Ag 2a 0.226 0.000 0.501
Ag 2a 0.108 0.500 0.893
As 4b 0.402 0.330 0.275
As 4b 0.067 0.331 0.276
As 4b 0.231 0.835 0.274
As 4b 0.380 0.835 0.722
As 4b 0.050 0.830 0.721
As 4b 0.215 0.330 0.720
Au 4b 0.364 0.688 0.498
Au 2a 0.029 0.000 0.498
Au 2a 0.188 0.500 0.498
O 4b 0.478 0.311 0.198
O 2a 0.338 0.500 0.204
O 4b 0.488 0.189 0.348
O 4b 0.320 0.313 0.350
O 4b 0.310 0.195 0.201
O 2a 0.470 0.500 0.349
O 4b 0.145 0.311 0.200
O 2a 0.007 0.500 0.202
O 4b 0.154 0.187 0.348
O 2a 0.135 0.500 0.351
O 2a 0.167 0.000 0.197
O 2a 0.296 0.000 0.348
O 4b 0.254 0.813 0.647
O 2a 0.069 0.000 0.646
O 4b 0.008 0.306 0.795
O 4b 0.342 0.692 0.796
O 4b 0.088 0.690 0.648
O 2a 0.368 0.000 0.800
O 4b 0.419 0.313 0.646
O 2a 0.234 0.500 0.646
O 4b 0.177 0.811 0.798
O 2a 0.035 0.000 0.792
O 2a 0.396 0.000 0.648
O 2a 0.203 0.500 0.793
Tl has 3 or 6 O at 2.37–2.84 Å; Ag has 3 or 6 O at 2.30–2.73 Å; As has 6 O at 1.79–1.87 Å; Au has 2 O at 2.01–2.04 Å; Tl–Ag contacts of 2.63–2.67 Å.
Volume 13.90 Å³/atom. Energy 0.0 meV/atom.
By those neighbours, no two Tl share an anion; no two Ag share an anion; the As polyhedra share edges with one another and form sheets; no two Au share an anion. All the bonds between cations and anions together form sheets.

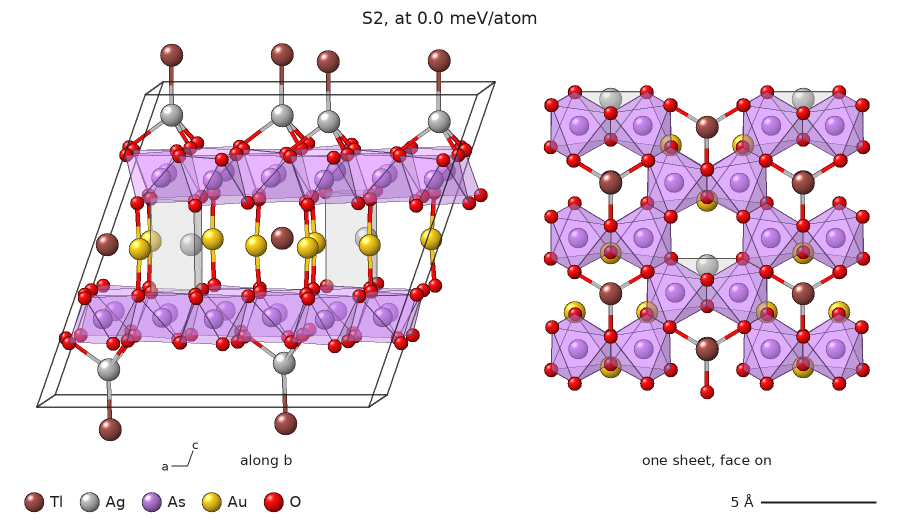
S2, at 0.0 meV/atom, seen along b (left) and as one sheet, face on (right), with its conventional cell outlined. Polyhedra are drawn round Ag and As where four to nine neighbours enclose it, and the bonds of Tl are left out.

S3, with 60 atoms in the cell that was calculated:
Cm; a 14.546, b 8.387, c 15.072, α 90.0, β 114.8, γ 90.0
Tl 2a 0.294 0.500 0.908
Tl 2a 0.044 0.500 0.090
Tl 2a 0.709 0.500 0.090
Tl 2a 0.039 0.000 0.494
Ag 2a 0.955 0.500 0.896
Ag 2a 0.118 0.000 0.899
Ag 2a 0.798 0.500 0.518
Ag 2a 0.880 0.000 0.103
As 4b 0.879 0.171 0.723
As 4b 0.044 0.669 0.722
As 4b 0.212 0.164 0.727
As 4b 0.791 0.169 0.278
As 4b 0.956 0.670 0.277
As 4b 0.126 0.165 0.278
Au 4b 0.168 0.311 0.501
Au 2a 0.838 0.000 0.501
Au 2a 0.994 0.500 0.499
O 4b 0.013 0.193 0.799
O 2a 0.370 0.500 0.793
O 4b 0.908 0.312 0.648
O 4b 0.241 0.689 0.649
O 4b 0.346 0.803 0.799
O 2a 0.890 0.000 0.649
O 4b 0.181 0.686 0.799
O 2a 0.039 0.500 0.795
O 4b 0.077 0.814 0.653
O 2a 0.052 0.500 0.646
O 2a 0.208 0.000 0.804
O 2a 0.224 0.000 0.655
O 4b 0.925 0.190 0.349
O 2a 0.782 0.000 0.353
O 4b 0.820 0.311 0.200
O 4b 0.654 0.189 0.202
O 4b 0.760 0.312 0.351
O 2a 0.795 0.000 0.204
O 4b 0.094 0.688 0.353
O 2a 0.945 0.500 0.351
O 4b 0.991 0.805 0.204
O 2a 0.966 0.500 0.206
O 2a 0.117 0.000 0.351
O 2a 0.630 0.500 0.200
Tl has 3 or 6 O at 2.36–2.82 Å; Ag has 3 or 6 O at 2.30–2.83 Å; As has 6 O at 1.79–1.88 Å; Au has 2 O at 2.02–2.03 Å; Tl–Ag contacts of 2.62–2.66 Å.
Volume 13.91 Å³/atom. Energy +0.2 meV/atom.
By those neighbours, no two Tl share an anion; no two Ag share an anion; the As polyhedra share edges with one another and form sheets; no two Au share an anion. All the bonds between cations and anions together form sheets.

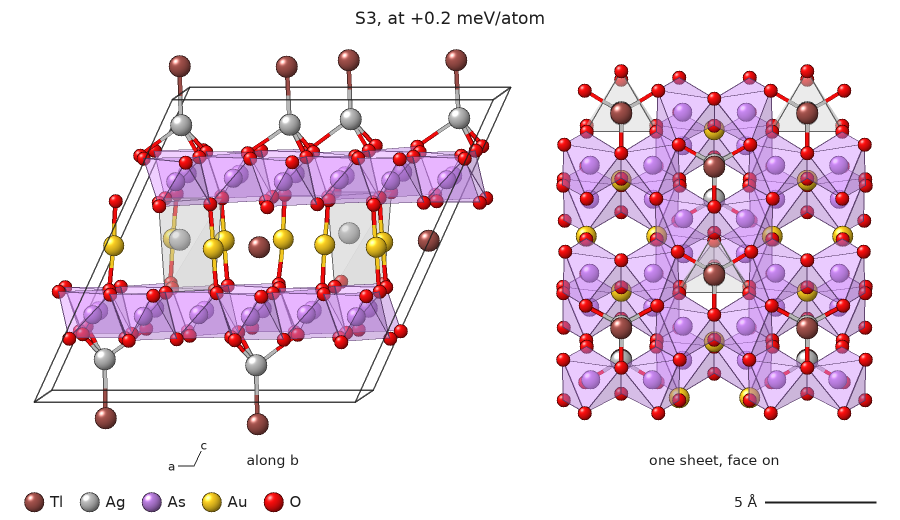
S3, at +0.2 meV/atom, seen along b (left) and as one sheet, face on (right), with its conventional cell outlined. Polyhedra are drawn round Ag and As where four to nine neighbours enclose it, and the bonds of Tl are left out.

S4, with 60 atoms in the cell that was calculated:
Cm; a 14.547, b 8.386, c 13.762, α 90.0, β 96.2, γ 90.0
Tl 2a 0.512 0.500 0.089
Tl 2a 0.823 0.500 0.909
Tl 2a 0.708 0.000 0.488
Tl 2a 0.653 0.000 0.912
Ag 2a 0.847 0.500 0.102
Ag 2a 0.678 0.000 0.105
Ag 2a 0.960 0.000 0.508
Ag 2a 0.989 0.000 0.896
As 4b 0.696 0.669 0.275
As 4b 0.530 0.170 0.277
As 4b 0.867 0.165 0.276
As 4b 0.636 0.669 0.721
As 4b 0.970 0.670 0.722
As 4b 0.801 0.165 0.726
Au 4b 0.834 0.311 0.500
Au 2a 0.661 0.500 0.497
Au 2a 0.504 0.000 0.500
O 4b 0.586 0.689 0.199
O 2a 0.728 0.500 0.205
O 4b 0.642 0.809 0.348
O 4b 0.809 0.688 0.352
O 4b 0.756 0.806 0.203
O 2a 0.661 0.500 0.351
O 4b 0.921 0.691 0.202
O 2a 0.560 0.000 0.204
O 4b 0.976 0.813 0.351
O 2a 0.997 0.500 0.353
O 2a 0.897 0.000 0.199
O 2a 0.834 0.000 0.350
O 4b 0.524 0.688 0.648
O 2a 0.670 0.500 0.645
O 4b 0.580 0.810 0.798
O 4b 0.747 0.687 0.798
O 4b 0.692 0.813 0.652
O 2a 0.607 0.500 0.794
O 4b 0.857 0.688 0.648
O 2a 0.505 0.000 0.648
O 4b 0.912 0.803 0.798
O 2a 0.938 0.500 0.793
O 2a 0.838 0.000 0.655
O 2a 0.770 0.000 0.803
Tl has 3 or 6 O at 2.37–2.81 Å; Ag has 3 or 6 O at 2.30–2.82 Å; As has 6 O at 1.79–1.87 Å; Au has 2 O at 2.02–2.03 Å; Tl–Ag contacts of 2.64–2.65 Å.
Volume 13.91 Å³/atom. Energy +0.4 meV/atom.
By those neighbours, no two Tl share an anion; no two Ag share an anion; the As polyhedra share edges with one another and form sheets; no two Au share an anion. All the bonds between cations and anions together form sheets.

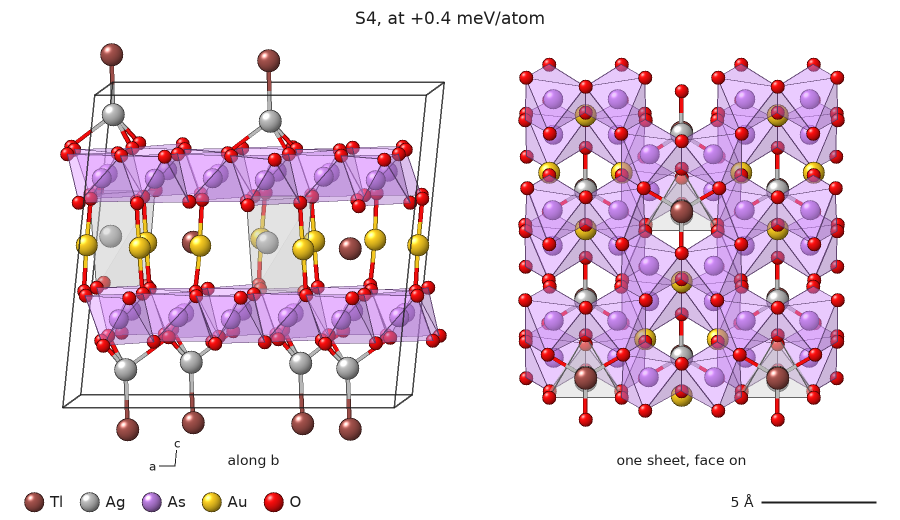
S4, at +0.4 meV/atom, seen along b (left) and as one sheet, face on (right), with its conventional cell outlined. Polyhedra are drawn round Ag and As where four to nine neighbours enclose it, and the bonds of Tl are left out.

S5, with 60 atoms in the cell that was calculated:
Cm; a 14.552, b 8.386, c 14.497, α 90.0, β 109.5, γ 90.0
Tl 2a 0.173 0.500 0.090
Tl 2a 0.342 0.000 0.092
Tl 2a 0.481 0.000 0.502
Tl 2a 0.445 0.500 0.905
Ag 2a 0.009 0.000 0.098
Ag 2a 0.275 0.000 0.899
Ag 2a 0.229 0.000 0.502
Ag 2a 0.110 0.500 0.895
As 4b 0.404 0.330 0.277
As 4b 0.068 0.329 0.278
As 4b 0.232 0.836 0.276
As 4b 0.382 0.836 0.724
As 4b 0.053 0.829 0.723
As 4b 0.217 0.330 0.722
Au 4b 0.366 0.689 0.500
Au 2a 0.032 0.000 0.500
Au 2a 0.189 0.500 0.499
O 4b 0.478 0.307 0.199
O 2a 0.339 0.500 0.206
O 4b 0.490 0.189 0.351
O 4b 0.322 0.312 0.351
O 4b 0.312 0.193 0.203
O 2a 0.472 0.500 0.351
O 4b 0.147 0.312 0.202
O 2a 0.007 0.500 0.204
O 4b 0.155 0.186 0.350
O 2a 0.136 0.500 0.351
O 2a 0.171 0.000 0.198
O 2a 0.298 0.000 0.351
O 4b 0.256 0.813 0.649
O 2a 0.072 0.000 0.648
O 4b 0.010 0.305 0.797
O 4b 0.346 0.688 0.797
O 4b 0.089 0.689 0.649
O 2a 0.372 0.000 0.801
O 4b 0.421 0.312 0.648
O 2a 0.235 0.500 0.647
O 4b 0.179 0.808 0.799
O 2a 0.035 0.000 0.793
O 2a 0.398 0.000 0.649
O 2a 0.205 0.500 0.795
Tl has 3 or 6 O at 2.35–2.83 Å; Ag has 3 or 6 O at 2.31–2.71 Å; As has 6 O at 1.79–1.87 Å; Au has 2 O at 2.01–2.04 Å; Tl–Ag contacts of 2.63–2.67 Å.
Volume 13.90 Å³/atom. Energy +0.4 meV/atom.
By those neighbours, no two Tl share an anion; no two Ag share an anion; the As polyhedra share edges with one another and form sheets; no two Au share an anion. All the bonds between cations and anions together form sheets.

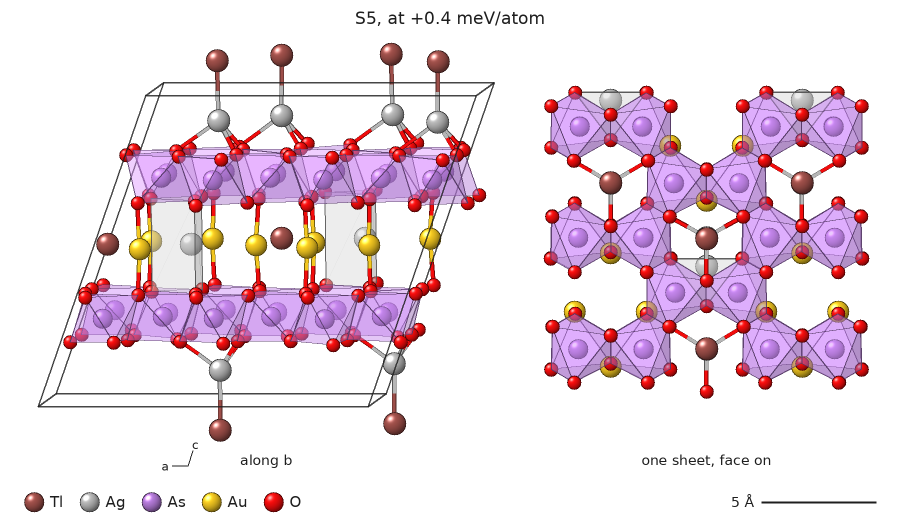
S5, at +0.4 meV/atom, seen along b (left) and as one sheet, face on (right), with its conventional cell outlined. Polyhedra are drawn round Ag and As where four to nine neighbours enclose it, and the bonds of Tl are left out.

S6, with 60 atoms in the cell that was calculated:
P1; a 8.387, b 8.396, c 14.337, α 84.9, β 73.0, γ 60.0
Tl 0.882 0.331 0.908
Tl 0.449 0.013 0.090
Tl 0.784 0.922 0.511
Tl 0.121 0.670 0.090
Ag 0.557 0.993 0.896
Ag 0.221 0.662 0.898
Ag 0.548 0.416 0.490
Ag 0.776 0.347 0.102
As 0.324 0.970 0.724
As 0.984 0.970 0.724
As 0.989 0.640 0.723
As 0.650 0.640 0.723
As 0.648 0.310 0.723
As 0.320 0.310 0.723
As 0.680 0.700 0.279
As 0.343 0.700 0.279
As 0.348 0.369 0.278
As 0.007 0.369 0.278
As 0.014 0.030 0.274
As 0.684 0.030 0.274
Au 0.976 0.170 0.500
Au 0.355 0.170 0.500
Au 0.337 0.825 0.503
Au 0.996 0.510 0.500
O 0.404 0.778 0.800
O 0.073 0.062 0.794
O 0.568 0.837 0.650
O 0.280 0.171 0.647
O 0.351 0.114 0.797
O 0.239 0.874 0.650
O 0.069 0.441 0.798
O 0.742 0.721 0.796
O 0.236 0.505 0.650
O 0.947 0.837 0.650
O 0.020 0.778 0.800
O 0.904 0.548 0.647
O 0.740 0.114 0.797
O 0.405 0.392 0.801
O 0.904 0.171 0.647
O 0.611 0.505 0.650
O 0.694 0.441 0.798
O 0.567 0.220 0.648
O 0.762 0.502 0.352
O 0.427 0.793 0.355
O 0.928 0.563 0.202
O 0.639 0.897 0.201
O 0.722 0.836 0.348
O 0.590 0.617 0.205
O 0.430 0.168 0.352
O 0.093 0.464 0.352
O 0.590 0.227 0.201
O 0.309 0.563 0.202
O 0.386 0.502 0.352
O 0.257 0.281 0.206
O 0.096 0.836 0.348
O 0.765 0.127 0.345
O 0.265 0.897 0.201
O 0.984 0.227 0.201
O 0.053 0.168 0.352
O 0.932 0.942 0.197
Tl has 3 or 6 O at 2.36–2.81 Å; Ag has 3 or 6 O at 2.30–2.80 Å; As has 6 O at 1.79–1.87 Å; Au has 2 O at 2.02–2.03 Å; Tl–Ag contacts of 2.62–2.66 Å.
Volume 13.91 Å³/atom. Energy +0.5 meV/atom.
By those neighbours, no two Tl share an anion; no two Ag share an anion; the As polyhedra share edges with one another and form sheets; no two Au share an anion. All the bonds between cations and anions together form sheets.

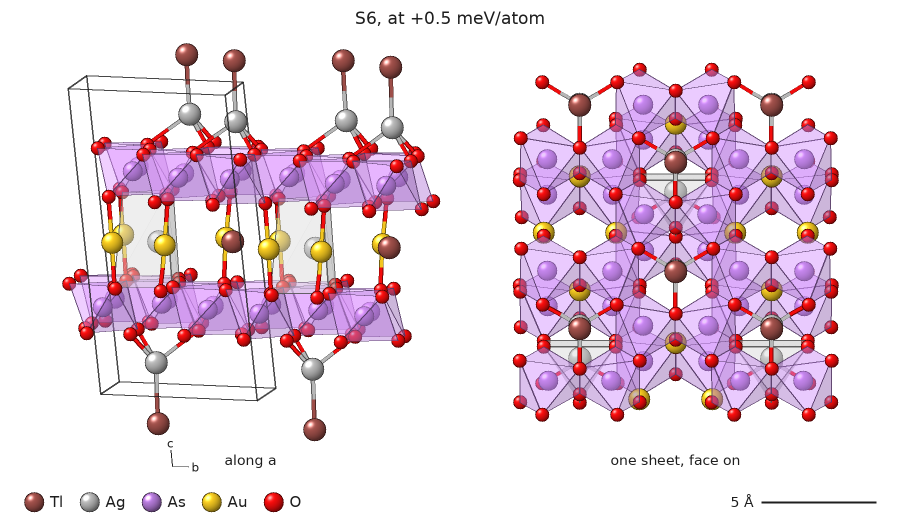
S6, at +0.5 meV/atom, seen along a (left) and as one sheet, face on (right), with its conventional cell outlined. Polyhedra are drawn round Ag and As where four to nine neighbours enclose it, and the bonds of Tl are left out.

S7, with 60 atoms in the cell that was calculated:
Cm; a 14.548, b 8.385, c 14.507, α 90.0, β 109.6, γ 90.0
Tl 2a 0.173 0.000 0.090
Tl 2a 0.947 0.500 0.911
Tl 2a 0.782 0.000 0.907
Tl 2a 0.646 0.000 0.496
Ag 2a 0.513 0.000 0.105
Ag 2a 0.344 0.500 0.102
Ag 2a 0.393 0.000 0.497
Ag 2a 0.610 0.500 0.897
As 4b 0.570 0.669 0.276
As 4b 0.399 0.165 0.275
As 4b 0.236 0.670 0.277
As 4b 0.384 0.670 0.721
As 4b 0.719 0.669 0.722
As 4b 0.548 0.165 0.723
Au 4b 0.533 0.312 0.499
Au 2a 0.356 0.500 0.499
Au 2a 0.698 0.500 0.499
O 4b 0.478 0.806 0.203
O 2a 0.507 0.500 0.205
O 4b 0.323 0.813 0.351
O 4b 0.489 0.687 0.351
O 4b 0.146 0.189 0.200
O 2a 0.304 0.500 0.352
O 4b 0.312 0.308 0.201
O 2a 0.335 0.000 0.198
O 4b 0.656 0.810 0.349
O 2a 0.639 0.500 0.351
O 2a 0.174 0.500 0.204
O 2a 0.464 0.000 0.349
O 4b 0.756 0.190 0.649
O 2a 0.402 0.500 0.647
O 4b 0.846 0.310 0.799
O 4b 0.511 0.692 0.797
O 4b 0.422 0.814 0.648
O 2a 0.870 0.000 0.794
O 4b 0.588 0.687 0.648
O 2a 0.738 0.500 0.648
O 4b 0.677 0.808 0.796
O 2a 0.703 0.500 0.793
O 2a 0.565 0.000 0.649
O 2a 0.537 0.000 0.801
Tl has 3 or 6 O at 2.36–2.84 Å; Ag has 3 or 6 O at 2.31–2.72 Å; As has 6 O at 1.79–1.87 Å; Au has 2 O at 2.01–2.04 Å; Tl–Ag contacts of 2.63–2.66 Å.
Volume 13.90 Å³/atom. Energy +0.5 meV/atom.
By those neighbours, no two Tl share an anion; no two Ag share an anion; the As polyhedra share edges with one another and form sheets; no two Au share an anion. All the bonds between cations and anions together form sheets.

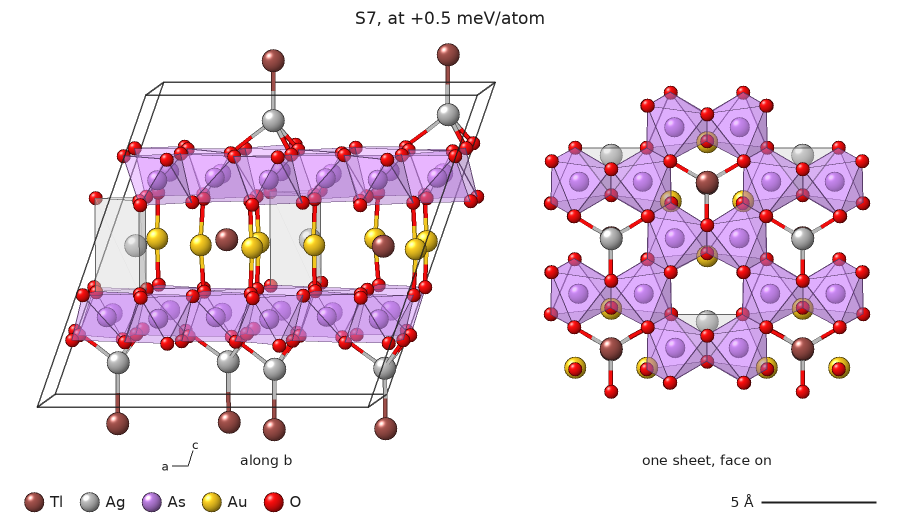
S7, at +0.5 meV/atom, seen along b (left) and as one sheet, face on (right), with its conventional cell outlined. Polyhedra are drawn round Ag and As where four to nine neighbours enclose it, and the bonds of Tl are left out.

S8, with 60 atoms in the cell that was calculated:
Cm; a 14.550, b 8.386, c 13.669, α 90.0, β 90.0, γ 90.0
Tl 2a 0.022 0.000 0.093
Tl 2a 0.190 0.500 0.910
Tl 2a 0.354 0.000 0.908
Tl 2a 0.352 0.000 0.497
Ag 2a 0.190 0.500 0.101
Ag 2a 0.354 0.000 0.104
Ag 2a 0.105 0.500 0.497
Ag 2a 0.022 0.000 0.899
As 4b 0.190 0.830 0.277
As 4b 0.354 0.330 0.276
As 4b 0.025 0.336 0.275
As 4b 0.189 0.830 0.721
As 4b 0.355 0.331 0.722
As 4b 0.026 0.335 0.723
Au 4b 0.467 0.689 0.499
Au 2a 0.143 0.000 0.499
Au 2a 0.301 0.500 0.499
O 4b 0.254 0.693 0.200
O 2a 0.226 0.000 0.204
O 4b 0.461 0.688 0.351
O 4b 0.293 0.811 0.351
O 4b 0.086 0.812 0.202
O 2a 0.484 0.000 0.350
O 4b 0.422 0.195 0.202
O 2a 0.396 0.500 0.206
O 4b 0.127 0.687 0.350
O 2a 0.147 0.000 0.352
O 2a 0.061 0.500 0.198
O 2a 0.311 0.500 0.350
O 4b 0.293 0.810 0.649
O 2a 0.147 0.000 0.648
O 4b 0.253 0.691 0.799
O 4b 0.087 0.809 0.797
O 4b 0.127 0.686 0.648
O 2a 0.228 0.000 0.794
O 4b 0.461 0.313 0.648
O 2a 0.311 0.500 0.647
O 4b 0.421 0.192 0.796
O 2a 0.394 0.500 0.793
O 2a 0.485 0.000 0.649
O 2a 0.063 0.500 0.801
Tl has 3 or 6 O at 2.36–2.84 Å; Ag has 3 or 6 O at 2.30–2.72 Å; As has 6 O at 1.79–1.87 Å; Au has 2 O at 2.01–2.04 Å; Tl–Ag contacts of 2.62–2.68 Å.
Volume 13.90 Å³/atom. Energy +0.6 meV/atom.
By those neighbours, no two Tl share an anion; no two Ag share an anion; the As polyhedra share edges with one another and form sheets; no two Au share an anion. All the bonds between cations and anions together form sheets.

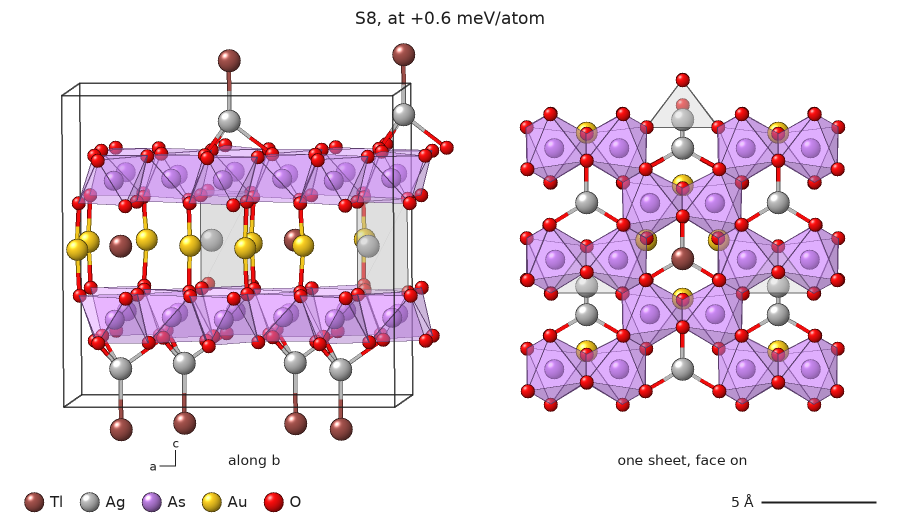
S8, at +0.6 meV/atom, seen along b (left) and as one sheet, face on (right), with its conventional cell outlined. Polyhedra are drawn round Ag and As where four to nine neighbours enclose it, and the bonds of Tl are left out.

S9, with 60 atoms in the cell that was calculated:
Cm; a 14.545, b 8.388, c 14.090, α 90.0, β 103.9, γ 90.0
Tl 2a 0.483 0.500 0.907
Tl 2a 0.315 0.000 0.908
Tl 2a 0.190 0.500 0.093
Tl 2a 0.211 0.000 0.506
Ag 2a 0.149 0.500 0.901
Ag 2a 0.019 0.000 0.100
Ag 2a 0.452 0.000 0.482
Ag 2a 0.358 0.000 0.104
As 4b 0.272 0.330 0.723
As 4b 0.107 0.829 0.722
As 4b 0.443 0.836 0.722
As 4b 0.063 0.331 0.278
As 4b 0.398 0.329 0.277
As 4b 0.227 0.836 0.272
Au 4b 0.335 0.690 0.499
Au 2a 0.162 0.500 0.501
Au 2a 0.005 0.000 0.499
O 4b 0.189 0.307 0.800
O 2a 0.330 0.500 0.793
O 4b 0.193 0.190 0.649
O 4b 0.360 0.311 0.647
O 4b 0.356 0.192 0.796
O 2a 0.212 0.500 0.649
O 4b 0.020 0.812 0.796
O 2a 0.161 0.000 0.796
O 4b 0.028 0.687 0.649
O 2a 0.049 0.000 0.647
O 2a 0.496 0.000 0.800
O 2a 0.384 0.000 0.647
O 4b 0.477 0.812 0.352
O 2a 0.123 0.500 0.354
O 4b 0.481 0.693 0.201
O 4b 0.149 0.314 0.201
O 4b 0.143 0.186 0.347
O 2a 0.010 0.500 0.205
O 4b 0.310 0.311 0.351
O 2a 0.458 0.500 0.351
O 4b 0.314 0.197 0.201
O 2a 0.342 0.500 0.207
O 2a 0.288 0.000 0.345
O 2a 0.173 0.000 0.196
Tl has 3 or 6 O at 2.35–2.81 Å; Ag has 3 or 6 O at 2.31–2.82 Å; As has 6 O at 1.79–1.88 Å; Au has 2 O at 2.02–2.03 Å; Tl–Ag contacts of 2.63–2.68 Å.
Volume 13.91 Å³/atom. Energy +0.6 meV/atom.
By those neighbours, no two Tl share an anion; no two Ag share an anion; the As polyhedra share edges with one another and form sheets; no two Au share an anion. All the bonds between cations and anions together form sheets.

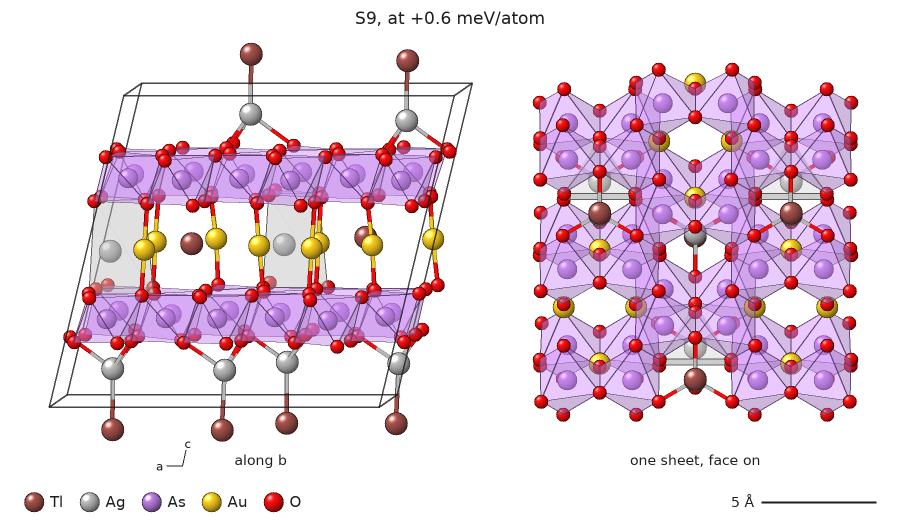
S9, at +0.6 meV/atom, seen along b (left) and as one sheet, face on (right), with its conventional cell outlined. Polyhedra are drawn round Ag and As where four to nine neighbours enclose it, and the bonds of Tl are left out.

S10, with 60 atoms in the cell that was calculated:
Cm; a 14.544, b 8.387, c 13.760, α 90.0, β 96.2, γ 90.0
Tl 2a 0.011 0.000 0.093
Tl 2a 0.323 0.000 0.912
Tl 2a 0.158 0.500 0.907
Tl 2a 0.127 0.500 0.507
Ag 2a 0.346 0.000 0.105
Ag 2a 0.183 0.500 0.100
Ag 2a 0.377 0.000 0.482
Ag 2a 0.487 0.500 0.900
As 4b 0.364 0.670 0.277
As 4b 0.199 0.169 0.278
As 4b 0.033 0.664 0.273
As 4b 0.138 0.169 0.723
As 4b 0.467 0.165 0.722
As 4b 0.304 0.671 0.722
Au 4b 0.001 0.811 0.499
Au 2a 0.331 0.500 0.499
Au 2a 0.174 0.000 0.501
O 4b 0.255 0.693 0.201
O 2a 0.397 0.500 0.207
O 4b 0.310 0.812 0.352
O 4b 0.477 0.689 0.352
O 4b 0.423 0.803 0.201
O 2a 0.329 0.500 0.351
O 4b 0.087 0.186 0.201
O 2a 0.228 0.000 0.205
O 4b 0.142 0.314 0.347
O 2a 0.165 0.000 0.354
O 2a 0.062 0.500 0.196
O 2a 0.496 0.000 0.346
O 4b 0.025 0.188 0.647
O 2a 0.174 0.000 0.649
O 4b 0.080 0.309 0.796
O 4b 0.248 0.190 0.800
O 4b 0.193 0.309 0.651
O 2a 0.106 0.000 0.794
O 4b 0.358 0.187 0.648
O 2a 0.001 0.500 0.649
O 4b 0.414 0.309 0.797
O 2a 0.438 0.000 0.800
O 2a 0.337 0.500 0.647
O 2a 0.273 0.500 0.795
Tl has 3 or 6 O at 2.35–2.82 Å; Ag has 3 or 6 O at 2.31–2.81 Å; As has 6 O at 1.79–1.88 Å; Au has 2 O at 2.01–2.03 Å; Tl–Ag contacts of 2.64–2.65 Å.
Volume 13.91 Å³/atom. Energy +0.7 meV/atom.
By those neighbours, no two Tl share an anion; no two Ag share an anion; the As polyhedra share edges with one another and form sheets; no two Au share an anion. All the bonds between cations and anions together form sheets.

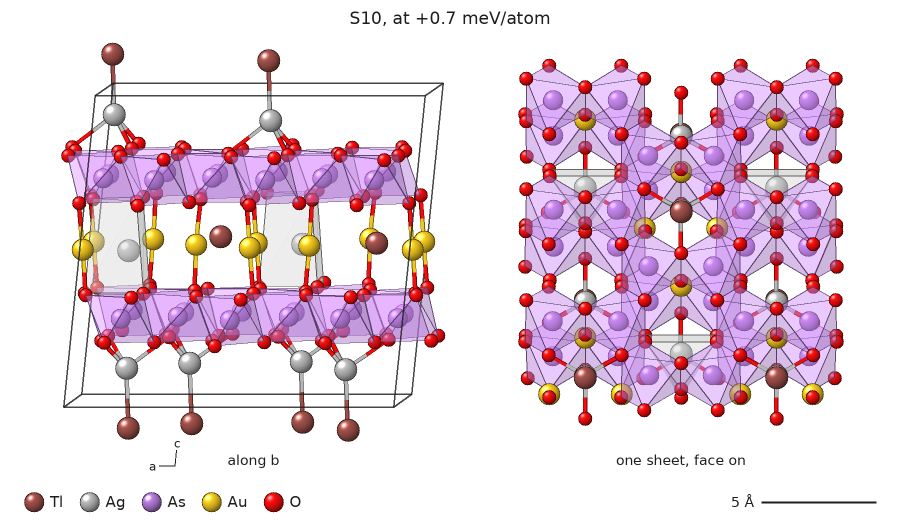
S10, at +0.7 meV/atom, seen along b (left) and as one sheet, face on (right), with its conventional cell outlined. Polyhedra are drawn round Ag and As where four to nine neighbours enclose it, and the bonds of Tl are left out.

S11, with 60 atoms in the cell that was calculated:
Cm; a 14.544, b 8.388, c 13.767, α 90.0, β 96.2, γ 90.0
Tl 2a 0.513 0.500 0.090
Tl 2a 0.819 0.500 0.909
Tl 2a 0.654 0.000 0.912
Tl 2a 0.958 0.000 0.507
Ag 2a 0.842 0.500 0.102
Ag 2a 0.676 0.000 0.106
Ag 2a 0.708 0.000 0.481
Ag 2a 0.988 0.000 0.897
As 4b 0.695 0.669 0.277
As 4b 0.529 0.169 0.278
As 4b 0.864 0.166 0.273
As 4b 0.635 0.670 0.723
As 4b 0.969 0.670 0.724
As 4b 0.799 0.165 0.723
Au 4b 0.832 0.311 0.499
Au 2a 0.662 0.500 0.500
Au 2a 0.505 0.000 0.502
O 4b 0.585 0.690 0.202
O 2a 0.726 0.500 0.206
O 4b 0.641 0.811 0.351
O 4b 0.808 0.688 0.352
O 4b 0.753 0.804 0.202
O 2a 0.660 0.500 0.352
O 4b 0.919 0.690 0.201
O 2a 0.559 0.000 0.206
O 4b 0.973 0.813 0.349
O 2a 0.996 0.500 0.355
O 2a 0.895 0.000 0.196
O 2a 0.828 0.000 0.345
O 4b 0.524 0.690 0.651
O 2a 0.668 0.500 0.647
O 4b 0.579 0.811 0.800
O 4b 0.746 0.689 0.798
O 4b 0.690 0.812 0.650
O 2a 0.606 0.500 0.796
O 4b 0.856 0.688 0.648
O 2a 0.504 0.000 0.650
O 4b 0.910 0.805 0.797
O 2a 0.936 0.500 0.795
O 2a 0.832 0.000 0.650
O 2a 0.769 0.000 0.801
Tl has 3 or 6 O at 2.37–2.82 Å; Ag has 3 or 6 O at 2.30–2.84 Å; As has 6 O at 1.79–1.88 Å; Au has 2 O at 2.02–2.03 Å; Tl–Ag contacts of 2.64–2.65 Å.
Volume 13.91 Å³/atom. Energy +0.8 meV/atom.
By those neighbours, no two Tl share an anion; no two Ag share an anion; the As polyhedra share edges with one another and form sheets; no two Au share an anion. All the bonds between cations and anions together form sheets.

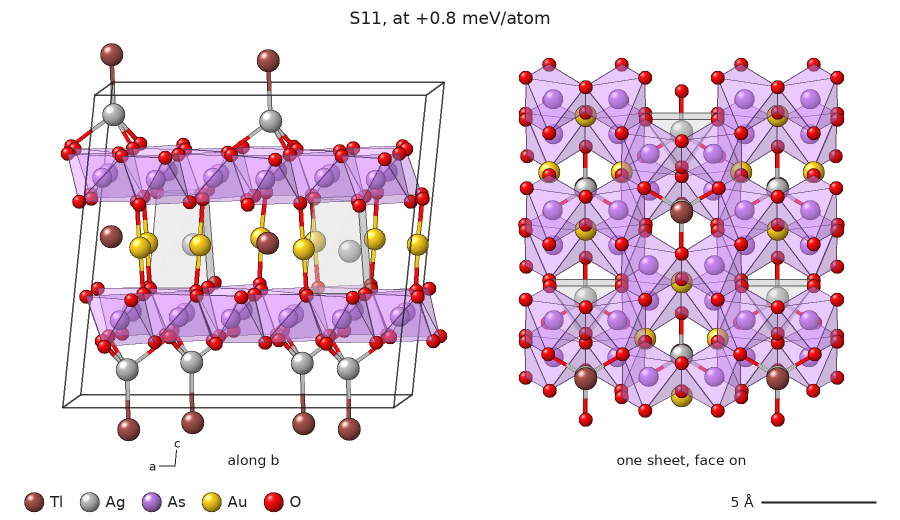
S11, at +0.8 meV/atom, seen along b (left) and as one sheet, face on (right), with its conventional cell outlined. Polyhedra are drawn round Ag and As where four to nine neighbours enclose it, and the bonds of Tl are left out.

S12, with 60 atoms in the cell that was calculated:
Cm; a 14.546, b 8.387, c 14.085, α 90.0, β 103.8, γ 90.0
Tl 2a 0.482 0.500 0.907
Tl 2a 0.189 0.500 0.092
Tl 2a 0.213 0.000 0.511
Tl 2a 0.356 0.000 0.091
Ag 2a 0.312 0.000 0.896
Ag 2a 0.148 0.500 0.900
Ag 2a 0.019 0.000 0.099
Ag 2a 0.456 0.000 0.490
As 4b 0.272 0.330 0.724
As 4b 0.107 0.830 0.723
As 4b 0.442 0.836 0.724
As 4b 0.063 0.330 0.279
As 4b 0.398 0.330 0.278
As 4b 0.227 0.836 0.274
Au 4b 0.335 0.689 0.500
Au 2a 0.163 0.500 0.502
Au 2a 0.005 0.000 0.500
O 4b 0.189 0.308 0.800
O 2a 0.329 0.500 0.794
O 4b 0.193 0.190 0.650
O 4b 0.360 0.311 0.648
O 4b 0.356 0.195 0.797
O 2a 0.212 0.500 0.650
O 4b 0.020 0.812 0.798
O 2a 0.159 0.000 0.797
O 4b 0.027 0.687 0.650
O 2a 0.048 0.000 0.647
O 2a 0.496 0.000 0.801
O 2a 0.384 0.000 0.648
O 4b 0.476 0.812 0.353
O 2a 0.122 0.500 0.355
O 4b 0.481 0.693 0.202
O 4b 0.149 0.314 0.202
O 4b 0.142 0.186 0.348
O 2a 0.008 0.500 0.206
O 4b 0.309 0.311 0.352
O 2a 0.458 0.500 0.352
O 4b 0.314 0.194 0.202
O 2a 0.341 0.500 0.207
O 2a 0.288 0.000 0.346
O 2a 0.172 0.000 0.196
Tl has 3 or 6 O at 2.35–2.79 Å; Ag has 3 or 6 O at 2.31–2.79 Å; As has 6 O at 1.79–1.87 Å; Au has 2 O at 2.02–2.03 Å; Tl–Ag contacts of 2.63–2.68 Å.
Volume 13.91 Å³/atom. Energy +0.9 meV/atom.
By those neighbours, no two Tl share an anion; no two Ag share an anion; the As polyhedra share edges with one another and form sheets; no two Au share an anion. All the bonds between cations and anions together form sheets.

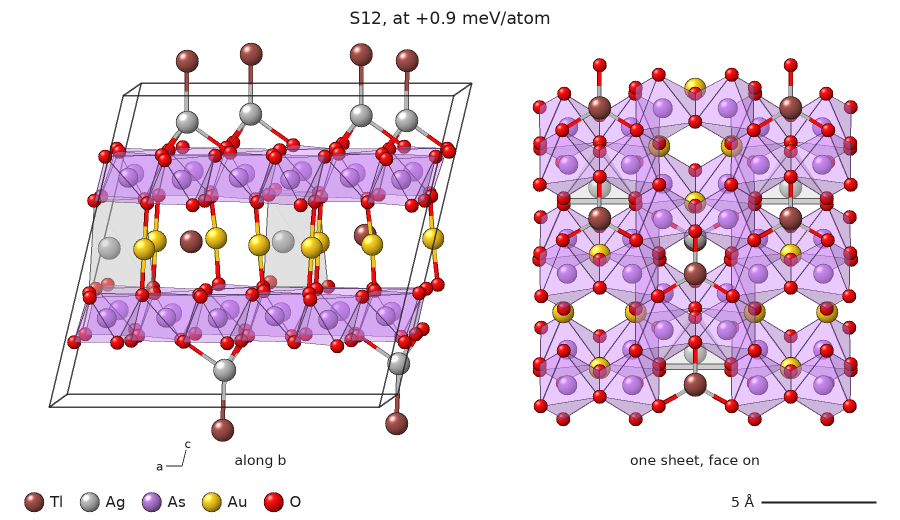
S12, at +0.9 meV/atom, seen along b (left) and as one sheet, face on (right), with its conventional cell outlined. Polyhedra are drawn round Ag and As where four to nine neighbours enclose it, and the bonds of Tl are left out.

S13, with 60 atoms in the cell that was calculated:
P1; a 8.386, b 8.395, c 14.335, α 84.9, β 73.1, γ 60.0
Tl 0.120 0.670 0.091
Tl 0.556 0.985 0.908
Tl 0.553 0.410 0.488
Tl 0.889 0.319 0.909
Ag 0.448 0.004 0.102
Ag 0.779 0.340 0.104
Ag 0.790 0.915 0.509
Ag 0.223 0.660 0.900
As 0.017 0.022 0.277
As 0.686 0.022 0.277
As 0.351 0.362 0.276
As 0.013 0.362 0.276
As 0.685 0.695 0.277
As 0.346 0.695 0.277
As 0.996 0.633 0.721
As 0.656 0.633 0.721
As 0.331 0.962 0.722
As 0.991 0.962 0.722
As 0.652 0.303 0.726
As 0.324 0.303 0.726
Au 0.982 0.162 0.500
Au 0.360 0.162 0.500
Au 0.999 0.508 0.498
Au 0.341 0.822 0.500
O 0.983 0.220 0.204
O 0.933 0.936 0.200
O 0.057 0.162 0.353
O 0.099 0.828 0.351
O 0.264 0.889 0.202
O 0.770 0.112 0.351
O 0.312 0.557 0.200
O 0.261 0.275 0.205
O 0.388 0.496 0.349
O 0.432 0.162 0.353
O 0.596 0.220 0.204
O 0.097 0.458 0.351
O 0.647 0.889 0.202
O 0.593 0.611 0.204
O 0.724 0.828 0.351
O 0.769 0.496 0.349
O 0.934 0.557 0.200
O 0.432 0.786 0.353
O 0.952 0.830 0.647
O 0.909 0.540 0.646
O 0.024 0.771 0.799
O 0.072 0.434 0.798
O 0.242 0.497 0.652
O 0.747 0.718 0.794
O 0.285 0.164 0.649
O 0.245 0.867 0.648
O 0.357 0.104 0.798
O 0.411 0.771 0.799
O 0.576 0.830 0.647
O 0.080 0.052 0.793
O 0.614 0.497 0.652
O 0.573 0.205 0.654
O 0.701 0.434 0.798
O 0.746 0.104 0.798
O 0.907 0.164 0.649
O 0.408 0.385 0.804
Tl has 3 or 6 O at 2.36–2.80 Å; Ag has 3 or 6 O at 2.30–2.79 Å; As has 6 O at 1.79–1.88 Å; Au has 2 O at 2.02–2.03 Å; Tl–Ag contacts of 2.62–2.66 Å.
Volume 13.91 Å³/atom. Energy +1.0 meV/atom.
By those neighbours, no two Tl share an anion; no two Ag share an anion; the As polyhedra share edges with one another and form sheets; no two Au share an anion. All the bonds between cations and anions together form sheets.

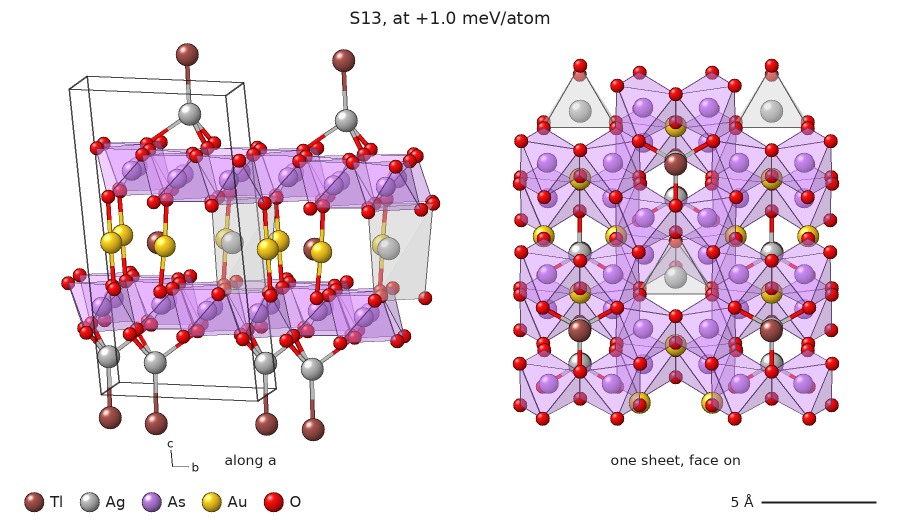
S13, at +1.0 meV/atom, seen along a (left) and as one sheet, face on (right), with its conventional cell outlined. Polyhedra are drawn round Ag and As where four to nine neighbours enclose it, and the bonds of Tl are left out.

S14, with 60 atoms in the cell that was calculated:
Cm; a 14.550, b 8.386, c 14.503, α 90.0, β 109.6, γ 90.0
Tl 2a 0.548 0.000 0.908
Tl 2a 0.413 0.000 0.506
Tl 2a 0.446 0.500 0.095
Tl 2a 0.277 0.000 0.094
Ag 2a 0.882 0.000 0.902
Ag 2a 0.714 0.500 0.900
Ag 2a 0.116 0.500 0.101
Ag 2a 0.665 0.000 0.505
As 4b 0.488 0.331 0.726
As 4b 0.823 0.329 0.725
As 4b 0.659 0.836 0.727
As 4b 0.510 0.836 0.279
As 4b 0.339 0.330 0.280
As 4b 0.176 0.829 0.281
Au 4b 0.526 0.688 0.503
Au 2a 0.360 0.500 0.503
Au 2a 0.703 0.500 0.503
O 4b 0.413 0.307 0.803
O 2a 0.551 0.500 0.796
O 4b 0.401 0.190 0.651
O 4b 0.570 0.313 0.651
O 4b 0.578 0.192 0.799
O 2a 0.418 0.500 0.651
O 4b 0.745 0.309 0.800
O 2a 0.885 0.500 0.797
O 4b 0.736 0.186 0.651
O 2a 0.755 0.500 0.651
O 2a 0.720 0.000 0.805
O 2a 0.594 0.000 0.652
O 4b 0.637 0.814 0.353
O 2a 0.320 0.500 0.354
O 4b 0.381 0.808 0.206
O 4b 0.546 0.688 0.206
O 4b 0.303 0.189 0.354
O 2a 0.520 0.000 0.201
O 4b 0.471 0.312 0.354
O 2a 0.657 0.500 0.355
O 4b 0.213 0.307 0.203
O 2a 0.357 0.500 0.210
O 2a 0.494 0.000 0.354
O 2a 0.188 0.000 0.207
Tl has 3 or 6 O at 2.37–2.83 Å; Ag has 3 or 6 O at 2.30–2.70 Å; As has 6 O at 1.79–1.87 Å; Au has 2 O at 2.02–2.04 Å; Tl–Ag contacts of 2.64–2.66 Å.
Volume 13.89 Å³/atom. Energy +1.0 meV/atom.
By those neighbours, no two Tl share an anion; no two Ag share an anion; the As polyhedra share edges with one another and form sheets; no two Au share an anion. All the bonds between cations and anions together form sheets.

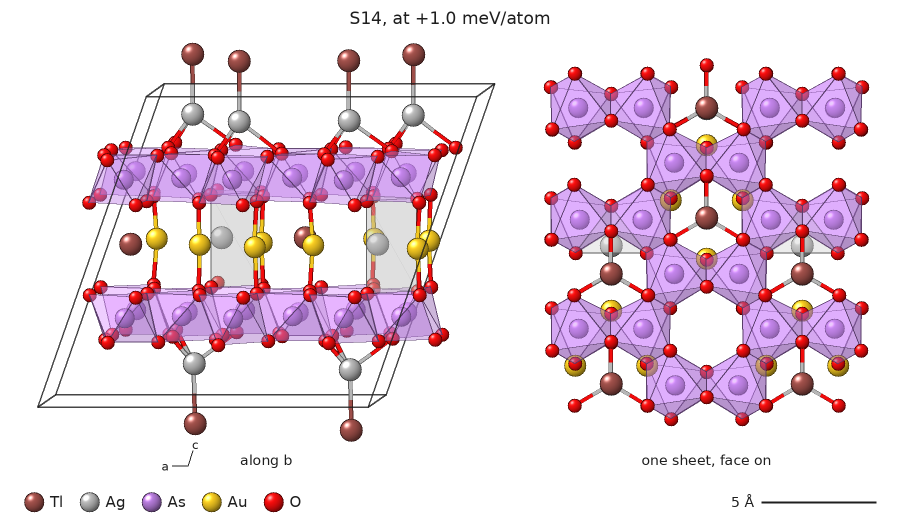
S14, at +1.0 meV/atom, seen along b (left) and as one sheet, face on (right), with its conventional cell outlined. Polyhedra are drawn round Ag and As where four to nine neighbours enclose it, and the bonds of Tl are left out.

S15, with 60 atoms in the cell that was calculated:
Cm; a 14.545, b 8.387, c 14.087, α 90.0, β 103.8, γ 90.0
Tl 2a 0.813 0.500 0.907
Tl 2a 0.688 0.000 0.093
Tl 2a 0.712 0.500 0.512
Tl 2a 0.515 0.500 0.090
Ag 2a 0.979 0.000 0.897
Ag 2a 0.647 0.000 0.900
Ag 2a 0.956 0.500 0.492
Ag 2a 0.856 0.500 0.103
As 4b 0.771 0.831 0.725
As 4b 0.606 0.329 0.724
As 4b 0.942 0.336 0.724
As 4b 0.562 0.831 0.280
As 4b 0.897 0.830 0.279
As 4b 0.726 0.335 0.275
Au 4b 0.834 0.189 0.501
Au 2a 0.662 0.000 0.503
Au 2a 0.504 0.500 0.501
O 4b 0.689 0.807 0.802
O 2a 0.827 0.000 0.795
O 4b 0.692 0.691 0.651
O 4b 0.859 0.812 0.649
O 4b 0.854 0.691 0.797
O 2a 0.710 0.000 0.650
O 4b 0.520 0.310 0.798
O 2a 0.661 0.500 0.796
O 4b 0.526 0.186 0.650
O 2a 0.548 0.500 0.648
O 2a 0.995 0.500 0.802
O 2a 0.884 0.500 0.649
O 4b 0.975 0.312 0.353
O 2a 0.622 0.000 0.355
O 4b 0.981 0.190 0.203
O 4b 0.648 0.813 0.202
O 4b 0.642 0.687 0.349
O 2a 0.509 0.000 0.206
O 4b 0.808 0.811 0.353
O 2a 0.956 0.000 0.353
O 4b 0.813 0.697 0.202
O 2a 0.841 0.000 0.208
O 2a 0.787 0.500 0.346
O 2a 0.669 0.500 0.197
Tl has 3 or 6 O at 2.37–2.81 Å; Ag has 3 or 6 O at 2.30–2.81 Å; As has 6 O at 1.79–1.87 Å; Au has 2 O at 2.02–2.03 Å; Tl–Ag contacts of 2.63–2.67 Å.
Volume 13.91 Å³/atom. Energy +1.1 meV/atom.
By those neighbours, no two Tl share an anion; no two Ag share an anion; the As polyhedra share edges with one another and form sheets; no two Au share an anion. All the bonds between cations and anions together form sheets.

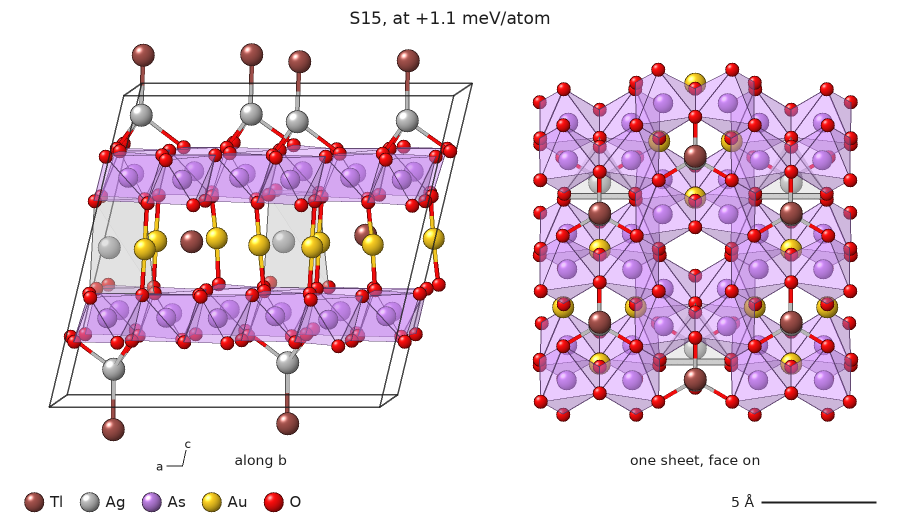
S15, at +1.1 meV/atom, seen along b (left) and as one sheet, face on (right), with its conventional cell outlined. Polyhedra are drawn round Ag and As where four to nine neighbours enclose it, and the bonds of Tl are left out.

S16, with 60 atoms in the cell that was calculated:
Cm; a 14.548, b 8.386, c 14.501, α 90.0, β 109.5, γ 90.0
Tl 2a 0.328 0.500 0.912
Tl 2a 0.991 0.500 0.908
Tl 2a 0.719 0.500 0.095
Tl 2a 0.852 0.500 0.498
Ag 2a 0.157 0.000 0.900
Ag 2a 0.558 0.000 0.101
Ag 2a 0.105 0.500 0.498
Ag 2a 0.891 0.000 0.105
As 4b 0.930 0.169 0.723
As 4b 0.101 0.665 0.724
As 4b 0.264 0.170 0.722
As 4b 0.116 0.171 0.279
As 4b 0.780 0.169 0.277
As 4b 0.952 0.664 0.277
Au 4b 0.967 0.812 0.500
Au 2a 0.144 0.000 0.500
Au 2a 0.802 0.000 0.500
O 4b 0.021 0.308 0.797
O 2a 0.993 0.000 0.795
O 4b 0.178 0.314 0.649
O 4b 0.012 0.187 0.649
O 4b 0.355 0.690 0.801
O 2a 0.197 0.000 0.648
O 4b 0.188 0.809 0.798
O 2a 0.165 0.500 0.802
O 4b 0.844 0.310 0.650
O 2a 0.861 0.000 0.649
O 2a 0.328 0.000 0.795
O 2a 0.036 0.500 0.650
O 4b 0.744 0.690 0.352
O 2a 0.098 0.000 0.353
O 4b 0.655 0.806 0.200
O 4b 0.989 0.191 0.203
O 4b 0.078 0.314 0.352
O 2a 0.630 0.500 0.206
O 4b 0.912 0.187 0.352
O 2a 0.761 0.000 0.352
O 4b 0.822 0.308 0.204
O 2a 0.797 0.000 0.207
O 2a 0.936 0.500 0.352
O 2a 0.961 0.500 0.199
Tl has 3 or 6 O at 2.38–2.84 Å; Ag has 3 or 6 O at 2.30–2.71 Å; As has 6 O at 1.79–1.87 Å; Au has 2 O at 2.02–2.04 Å; Tl–Ag contacts of 2.63–2.66 Å.
Volume 13.89 Å³/atom. Energy +1.1 meV/atom.
By those neighbours, no two Tl share an anion; no two Ag share an anion; the As polyhedra share edges with one another and form sheets; no two Au share an anion. All the bonds between cations and anions together form sheets.

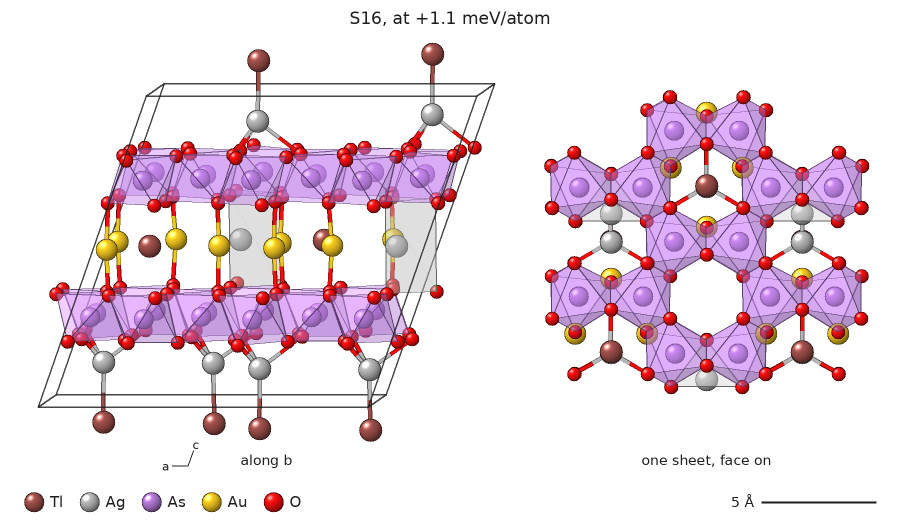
S16, at +1.1 meV/atom, seen along b (left) and as one sheet, face on (right), with its conventional cell outlined. Polyhedra are drawn round Ag and As where four to nine neighbours enclose it, and the bonds of Tl are left out.

S32, with 30 atoms in the cell that was calculated:
C2/m; a 14.610, b 8.411, c 6.385, α 90.0, β 103.3, γ 90.0
Tl 4i 0.631 0.500 0.027
Ag 4i 0.668 0.000 0.995
As 8j 0.668 0.831 0.497
As 4h 0.000 0.836 0.500
Au 4g 0.000 0.686 0.000
O 4i 0.642 0.000 0.654
O 8j 0.955 0.688 0.675
O 8j 0.785 0.808 0.667
O 4i 0.693 0.000 0.336
O 8j 0.882 0.806 0.345
O 4i 0.977 0.000 0.666
Tl has 6 O at 2.61–2.86 Å; Ag has 2 O at 2.12 Å; As has 6 O at 1.79–1.89 Å; Au has 2 O at 2.03 Å.
Volume 12.73 Å³/atom. Energy +3.6 meV/atom.
By those neighbours, the Tl polyhedra share edges with one another and form isolated groups; no two Ag share an anion; the As polyhedra share edges with one another and form sheets; no two Au share an anion. All the bonds between cations and anions together form a three-dimensional network.

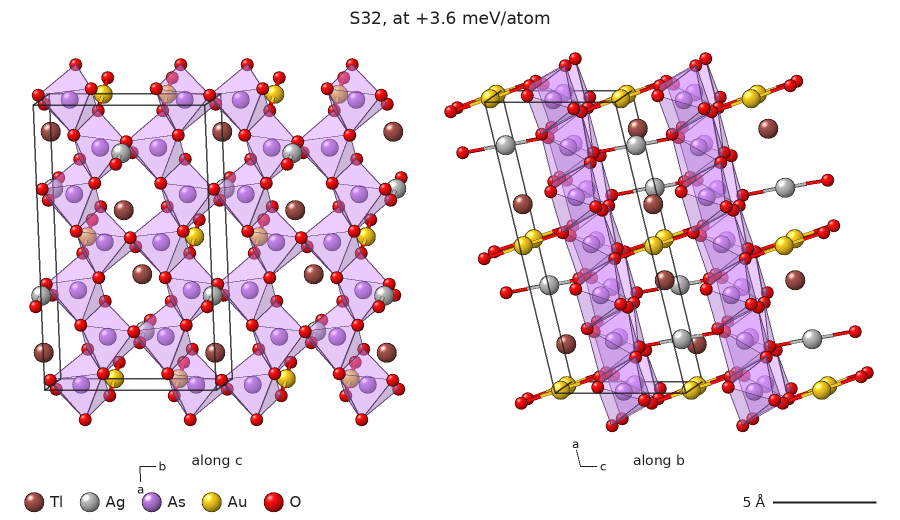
S32, at +3.6 meV/atom, seen along c (left) and along b (right), with its conventional cell outlined. Polyhedra are drawn round As, and the bonds of Tl are left out.

S47, with 60 atoms in the cell that was calculated:
C2/m; a 14.504, b 8.378, c 13.007, α 90.0, β 92.4, γ 90.0
Tl 4i 0.596 0.000 0.432
Tl 4i 0.900 0.000 0.430
Ag 4i 0.246 0.000 0.420
Ag 4i 0.882 0.000 0.016
As 8j 0.404 0.831 0.235
As 8j 0.738 0.829 0.227
As 8j 0.574 0.336 0.230
Au 4g 0.500 0.190 0.000
Au 4i 0.326 0.000 0.006
O 8j 0.305 0.804 0.313
O 4i 0.449 0.000 0.310
O 8j 0.340 0.690 0.153
O 8j 0.506 0.814 0.155
O 8j 0.473 0.690 0.310
O 4i 0.357 0.000 0.159
O 8j 0.638 0.811 0.307
O 4i 0.776 0.000 0.304
O 8j 0.672 0.686 0.152
O 4i 0.695 0.000 0.148
O 4i 0.114 0.000 0.311
O 4i 0.028 0.000 0.151
Tl has 3 O at 2.37–2.61 Å; Ag has 3 or 6 O at 2.33–2.77 Å; As has 6 O at 1.80–1.86 Å; Au has 2 O at 2.01–2.03 Å.
Volume 13.16 Å³/atom. Energy +5.0 meV/atom.
By those neighbours, no two Tl share an anion; the Ag polyhedra share edges with one another and form isolated groups; the As polyhedra share edges with one another and form sheets; no two Au share an anion. All the bonds between cations and anions together form sheets.

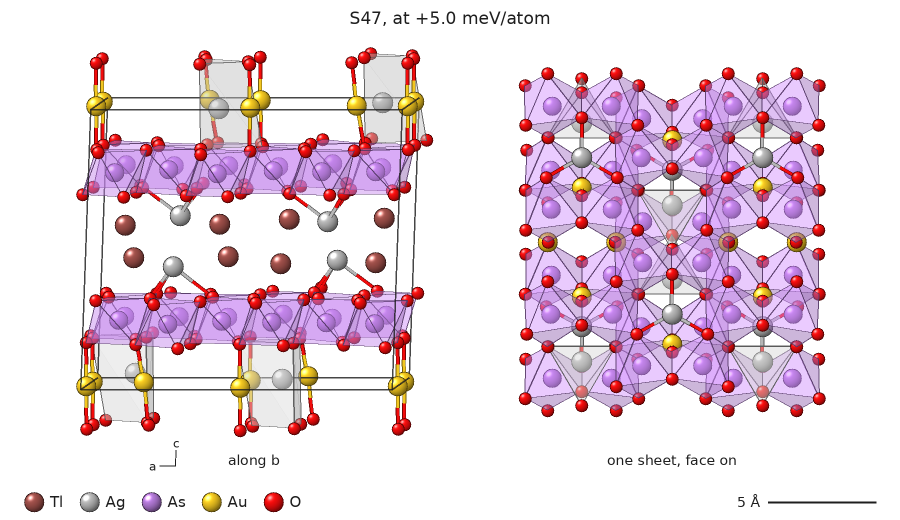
S47, at +5.0 meV/atom, seen along b (left) and as one sheet, face on (right), with its conventional cell outlined. Polyhedra are drawn round Ag and As where four to nine neighbours enclose it, and the bonds of Tl are left out.

S50, with 60 atoms in the cell that was calculated:
Cm; a 14.505, b 8.377, c 14.049, α 90.0, β 112.2, γ 90.0
Tl 2a 0.423 0.500 0.065
Tl 2a 0.126 0.500 0.071
Tl 2a 0.378 0.000 0.930
Tl 2a 0.074 0.000 0.936
Ag 2a 0.785 0.500 0.080
Ag 2a 0.281 0.500 0.485
Ag 2a 0.056 0.500 0.516
Ag 2a 0.712 0.000 0.915
As 4b 0.186 0.831 0.265
As 4b 0.854 0.829 0.272
As 4b 0.018 0.336 0.269
As 4b 0.479 0.832 0.728
As 4b 0.146 0.829 0.731
As 4b 0.818 0.836 0.734
Au 4b 0.668 0.691 0.500
Au 2a 0.339 0.000 0.495
Au 2a 0.494 0.500 0.503
O 4b 0.259 0.805 0.186
O 2a 0.117 0.000 0.191
O 4b 0.277 0.690 0.346
O 4b 0.111 0.814 0.345
O 4b 0.093 0.690 0.190
O 2a 0.259 0.000 0.341
O 4b 0.928 0.810 0.192
O 2a 0.291 0.500 0.194
O 4b 0.945 0.686 0.348
O 2a 0.424 0.500 0.350
O 2a 0.951 0.500 0.190
O 2a 0.090 0.500 0.349
O 4b 0.556 0.812 0.652
O 2a 0.408 0.000 0.649
O 4b 0.573 0.694 0.810
O 4b 0.407 0.814 0.810
O 4b 0.389 0.688 0.654
O 2a 0.545 0.000 0.805
O 4b 0.224 0.813 0.654
O 2a 0.074 0.000 0.655
O 4b 0.242 0.695 0.811
O 2a 0.211 0.000 0.806
O 2a 0.247 0.500 0.656
O 2a 0.387 0.500 0.814
Tl has 3 O at 2.37–2.69 Å; Ag has 3 or 6 O at 2.33–2.78 Å; As has 6 O at 1.80–1.88 Å; Au has 2 O at 2.00–2.03 Å.
Volume 13.17 Å³/atom. Energy +5.1 meV/atom.
By those neighbours, no two Tl share an anion; the Ag polyhedra share edges with one another and form isolated groups; the As polyhedra share edges with one another and form sheets; no two Au share an anion. All the bonds between cations and anions together form sheets.

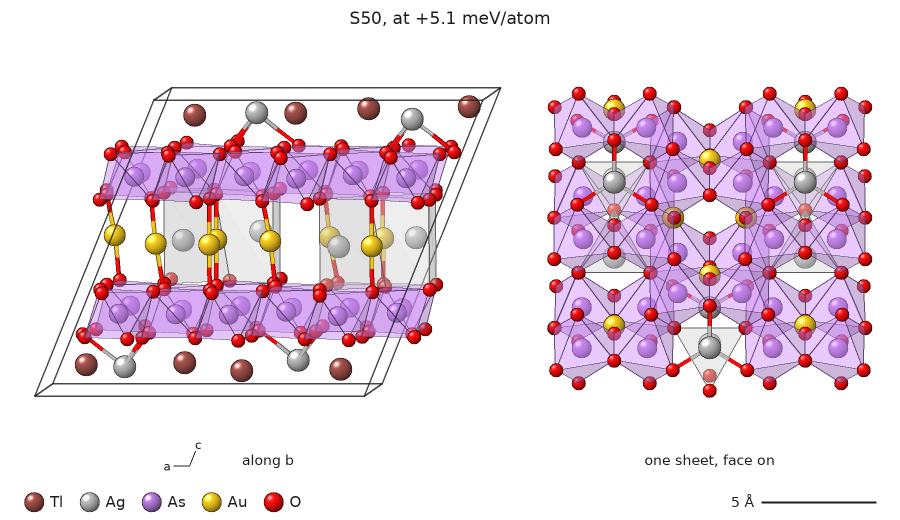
S50, at +5.1 meV/atom, seen along b (left) and as one sheet, face on (right), with its conventional cell outlined. Polyhedra are drawn round Ag and As where four to nine neighbours enclose it, and the bonds of Tl are left out.

The lowest state's formation energy from the elements is -1.078 eV per atom. It lies at +58.5 meV/atom against the lowest mixture of the competing phases that were tried. At 0 K in this potential, TlAgAs3AuO9 is unstable against decomposition into Au, AgAsO3 and TlAs2O6. In this potential, at 100, 200, 300, 450, 600, 750 and 900 K TlAgAs3AuO9 is unstable, and would split into AgAsO3, Au and TlAs2O6.
